# The statistical mechanics of Y2Si3Se3F30

The nominal charges in Y2Si3Se3F30 are Y +3, Si +4, Se +4 and F -1. This works out the orderings within each of its polymorphs, which polymorph is lowest at each temperature, and whether it would split into other compounds. These energies come from a learned interatomic potential, not from DFT, and are for static structures at zero pressure. Heights are in meV per atom above the lowest state that the search found. A structure is given by its space group, its conventional cell in Å and degrees, and one atom of each site, with its Wyckoff position and fractional coordinates. Wave vectors and meshes refer to the primitive cell that was calculated, which isn't always the one printed. An atom's neighbours are those within 1.2 times the distance of its nearest, with each distance scaled by the two atoms' covalent radii, and any within the sum of those radii.

## Exchanges

The energy in eV to exchange two atoms and relax, from the cheapest to the dearest exchange tried:
In S1, in a cell of 38 atoms: Si with Se, 0.29 to 2.18; Si with Y, 1.33 to 4.16; Se with Y, 2.54 to 4.32.
In S10, in a cell of 38 atoms: Si with Se, 0.21 to 1.90; Si with Y, 1.35 to 3.51; Se with Y, 2.56 to 3.74.
In S26, in a cell of 38 atoms: Si with Se, 0.35 to 2.19; Si with Y, 1.26 to 3.90; Se with Y, 2.85 to 3.90.

## Framework F1

Framework F1 was taken from state S1. In its cell of 38 atoms, Si and Se share sites, which gives 20 arrangements. With the shared sites taken as alike it has space group P1, and 1 symmetry operations map the cell on itself. Symmetry leaves 20 distinct ones, and all were relaxed. In 2 the atoms left the framework as they relaxed.

At 300 K, kT = 0.02585 eV. For F1, the 10 largest terms g exp(−ΔE/kT), with ΔE in eV for the cell of 38 atoms above its lowest ordering, and g the number of arrangements that an ordering stands for:
1 × exp(−0.0000/0.02585) = 1
1 × exp(−0.2867/0.02585) = 1.524e-05
1 × exp(−0.2928/0.02585) = 1.204e-05
1 × exp(−0.6413/0.02585) = 1.688e-11
1 × exp(−1.6271/0.02585) = 4.63e-28
1 × exp(−1.6973/0.02585) = 3.065e-29
1 × exp(−1.8003/0.02585) = 5.716e-31
1 × exp(−1.8516/0.02585) = 7.858e-32
1 × exp(−1.8573/0.02585) = 6.294e-32
1 × exp(−1.9227/0.02585) = 5.015e-33
The other 10 orderings add 0.
Z = 1, so F = −kT ln Z = 0.0000 eV for the cell, or 0.00 meV/atom. The mean ΔE is 0.0000 eV, so S = ln Z + ⟨ΔE⟩/kT = 0.000 + 0.000 = 0.000 k for the cell, against ln 20 = 2.996 k for a random arrangement.

At 900 K, kT = 0.07756 eV. For F1, the 10 largest terms g exp(−ΔE/kT), with ΔE in eV for the cell of 38 atoms above its lowest ordering, and g the number of arrangements that an ordering stands for:
1 × exp(−0.0000/0.07756) = 1
1 × exp(−0.2867/0.07756) = 0.02479
1 × exp(−0.2928/0.07756) = 0.02292
1 × exp(−0.6413/0.07756) = 0.0002565
1 × exp(−1.6271/0.07756) = 7.736e-10
1 × exp(−1.6973/0.07756) = 3.13e-10
1 × exp(−1.8003/0.07756) = 8.299e-11
1 × exp(−1.8516/0.07756) = 4.283e-11
1 × exp(−1.8573/0.07756) = 3.978e-11
1 × exp(−1.9227/0.07756) = 1.712e-11
The other 10 orderings add 7.33e-12.
Z = 1.048, so F = −kT ln Z = -0.0036 eV for the cell, or -0.10 meV/atom. The mean ΔE is 0.0133 eV, so S = ln Z + ⟨ΔE⟩/kT = 0.047 + 0.172 = 0.219 k for the cell, against ln 20 = 2.996 k for a random arrangement.

For F1 against temperature: the mean energy and the free energy of the arrangements (meV/atom above the lowest state, without vibrations), their entropy and heat capacity (k per atom), the lowest ordering's share, and the Warren–Cowley parameters of nearest shared sites (Si-Se), which are negative where unlike neighbours are commoner than by chance. Where the atoms' sizes differ much, that shell can miss the longer bonds, and since the parameters are normalised by the overall composition they can then pass their usual bounds. An ordering's symmetry copies count as arrangements here. A random arrangement's entropy is 0.079 k per atom.
100 K: E 0.0, F 0.0, S 0.000, C 0.000, lowest 100%, α -0.11
200 K: E 0.0, F 0.0, S 0.000, C 0.000, lowest 100%, α -0.11
300 K: E 0.0, F 0.0, S 0.000, C 0.000, lowest 100%, α -0.11
450 K: E 0.0, F 0.0, S 0.000, C 0.002, lowest 100%, α -0.11
600 K: E +0.1, F 0.0, S 0.001, C 0.006, lowest 99%, α -0.11
750 K: E +0.2, F 0.0, S 0.003, C 0.012, lowest 98%, α -0.11
900 K: E +0.4, F -0.1, S 0.006, C 0.016, lowest 95%, α -0.11
1050 K: E +0.6, F -0.2, S 0.009, C 0.020, lowest 92%, α -0.11
1200 K: E +0.9, F -0.3, S 0.011, C 0.022, lowest 89%, α -0.11
1500 K: E +1.4, F -0.7, S 0.016, C 0.022, lowest 82%, α -0.11
1800 K: E +2.0, F -1.1, S 0.020, C 0.021, lowest 75%, α -0.12

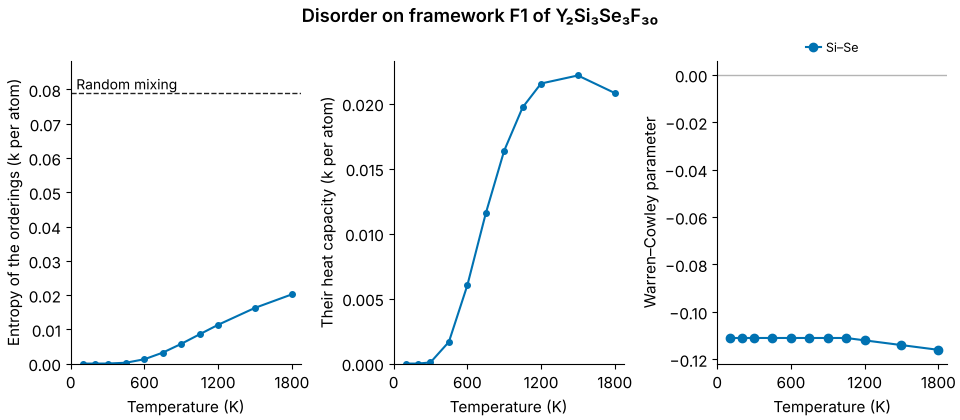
The orderings of framework F1 in equilibrium, without vibrations. Their entropy is 0.000 k per atom at 300 K and 0.006 at 900 K, against 0.079 for random mixing. A negative Warren–Cowley parameter means that unlike neighbours are commoner than by chance.

The lowest ordering of F1:
P1; a 6.250, b 7.609, c 11.877, α 84.1, β 85.0, γ 79.7
Y 0.452 0.191 0.971
Y 0.021 0.541 0.052
Si 0.307 0.785 0.335
Si 0.908 0.058 0.091
Si 0.563 0.671 0.925
Se 0.124 0.764 0.710
Se 0.367 0.243 0.637
Se 0.948 0.302 0.352
F 0.535 0.058 0.601
F 0.121 0.000 0.719
F 0.551 0.379 0.614
F 0.836 0.663 0.888
F 0.895 0.455 0.446
F 0.343 0.982 0.339
F 0.301 0.784 0.596
F 0.492 0.182 0.783
F 0.833 0.099 0.956
F 0.969 0.031 0.224
F 0.504 0.712 0.792
F 0.879 0.285 0.095
F 0.499 0.657 0.391
F 0.090 0.756 0.402
F 0.307 0.288 0.495
F 0.306 0.738 0.211
F 0.895 0.825 0.642
F 0.126 0.540 0.668
F 0.307 0.357 0.108
F 0.691 0.314 0.320
F 0.946 0.515 0.240
F 0.911 0.137 0.459
F 0.535 0.891 0.941
F 0.936 0.836 0.083
F 0.164 0.376 0.914
F 0.592 0.446 0.915
F 0.639 0.070 0.128
F 0.172 0.051 0.044
F 0.640 0.621 0.059
F 0.298 0.678 0.970
Y has 8 F at 2.18–2.37 Å; Si has 4 or 6 F at 1.55–1.71 Å; Se has 4 F at 1.67–1.99 Å.
Volume 14.51 Å³/atom. Energy 0.0 meV/atom.

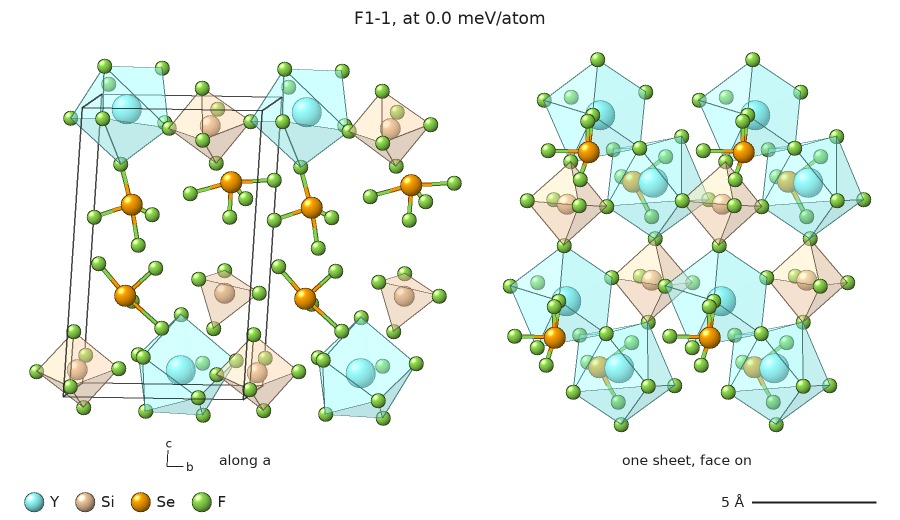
F1-1, at 0.0 meV/atom, seen along a (left) and as one sheet, face on (right), with its conventional cell outlined. Polyhedra are drawn round Y and Si.

The special quasirandom structure of F1, relaxed:
P1; a 6.248, b 7.609, c 11.855, α 84.8, β 85.0, γ 79.7
Y 0.453 0.186 0.971
Y 0.021 0.538 0.052
Si 0.309 0.789 0.335
Si 0.909 0.056 0.091
Si 0.564 0.666 0.925
Se 0.123 0.766 0.711
Se 0.366 0.244 0.638
Se 0.947 0.305 0.352
F 0.532 0.060 0.597
F 0.122 0.003 0.719
F 0.552 0.379 0.616
F 0.837 0.657 0.888
F 0.893 0.460 0.446
F 0.342 0.986 0.340
F 0.300 0.783 0.597
F 0.496 0.176 0.782
F 0.835 0.094 0.955
F 0.969 0.032 0.224
F 0.505 0.704 0.792
F 0.880 0.283 0.095
F 0.501 0.664 0.391
F 0.092 0.760 0.402
F 0.305 0.295 0.496
F 0.309 0.740 0.211
F 0.894 0.828 0.643
F 0.123 0.543 0.670
F 0.308 0.355 0.108
F 0.690 0.318 0.319
F 0.946 0.516 0.240
F 0.908 0.143 0.460
F 0.535 0.887 0.940
F 0.937 0.834 0.083
F 0.165 0.370 0.914
F 0.593 0.441 0.915
F 0.639 0.069 0.128
F 0.173 0.048 0.044
F 0.641 0.619 0.058
F 0.298 0.673 0.970
Y has 8 F at 2.17–2.37 Å; Si has 4 or 6 F at 1.55–1.71 Å; Se has 4 F at 1.67–1.99 Å.
Volume 14.49 Å³/atom. Energy 0.0 meV/atom.

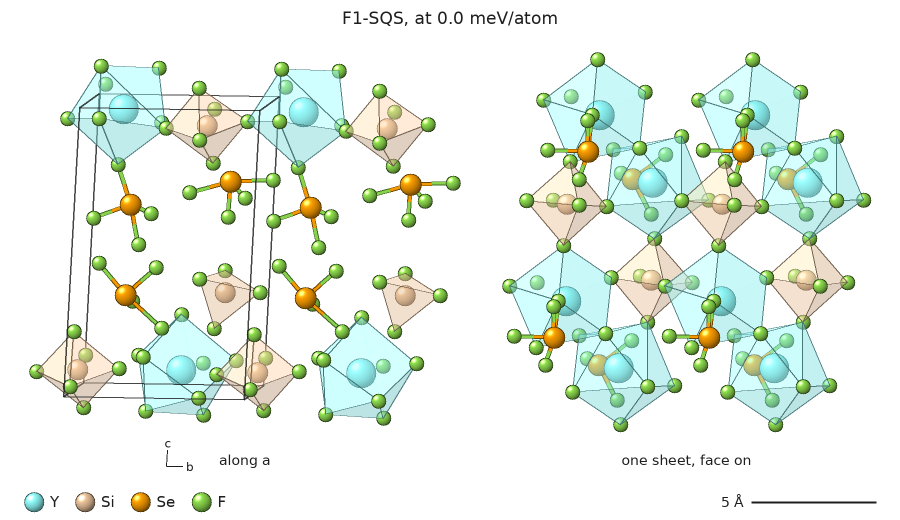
F1-SQS, at 0.0 meV/atom, seen along a (left) and as one sheet, face on (right), with its conventional cell outlined. Polyhedra are drawn round Y and Si.

## Framework F2

Framework F2 was taken from state S10. In its cell of 38 atoms, Si and Se share sites, which gives 20 arrangements. With the shared sites taken as alike it has space group P1, and 1 symmetry operations map the cell on itself. Symmetry leaves 20 distinct ones, and all were relaxed. In 4 the atoms left the framework as they relaxed.

At 300 K, kT = 0.02585 eV. For F2, the 10 largest terms g exp(−ΔE/kT), with ΔE in eV for the cell of 38 atoms above its lowest ordering, and g the number of arrangements that an ordering stands for:
1 × exp(−0.0000/0.02585) = 1
1 × exp(−0.2050/0.02585) = 0.0003597
1 × exp(−0.2208/0.02585) = 0.0001955
1 × exp(−0.3465/0.02585) = 1.509e-06
1 × exp(−1.2938/0.02585) = 1.84e-22
1 × exp(−1.3919/0.02585) = 4.147e-24
1 × exp(−1.4923/0.02585) = 8.509e-26
1 × exp(−1.4929/0.02585) = 8.311e-26
1 × exp(−1.5696/0.02585) = 4.292e-27
1 × exp(−1.5956/0.02585) = 1.568e-27
The other 10 orderings add 0.
Z = 1.001, so F = −kT ln Z = 0.0000 eV for the cell, or 0.00 meV/atom. The mean ΔE is 0.0001 eV, so S = ln Z + ⟨ΔE⟩/kT = 0.001 + 0.005 = 0.005 k for the cell, against ln 20 = 2.996 k for a random arrangement.

At 900 K, kT = 0.07756 eV. For F2, the 10 largest terms g exp(−ΔE/kT), with ΔE in eV for the cell of 38 atoms above its lowest ordering, and g the number of arrangements that an ordering stands for:
1 × exp(−0.0000/0.07756) = 1
1 × exp(−0.2050/0.07756) = 0.07112
1 × exp(−0.2208/0.07756) = 0.05803
1 × exp(−0.3465/0.07756) = 0.01147
1 × exp(−1.2938/0.07756) = 5.687e-08
1 × exp(−1.3919/0.07756) = 1.607e-08
1 × exp(−1.4923/0.07756) = 4.398e-09
1 × exp(−1.4929/0.07756) = 4.364e-09
1 × exp(−1.5696/0.07756) = 1.625e-09
1 × exp(−1.5956/0.07756) = 1.162e-09
The other 10 orderings add 1.569e-09.
Z = 1.141, so F = −kT ln Z = -0.0102 eV for the cell, or -0.27 meV/atom. The mean ΔE is 0.0275 eV, so S = ln Z + ⟨ΔE⟩/kT = 0.132 + 0.355 = 0.486 k for the cell, against ln 20 = 2.996 k for a random arrangement.

For F2 against temperature: the mean energy and the free energy of the arrangements (meV/atom above the lowest state, without vibrations), their entropy and heat capacity (k per atom), the lowest ordering's share, and the Warren–Cowley parameters of nearest shared sites (Si-Se), which are negative where unlike neighbours are commoner than by chance. Where the atoms' sizes differ much, that shell can miss the longer bonds, and since the parameters are normalised by the overall composition they can then pass their usual bounds. An ordering's symmetry copies count as arrangements here. A random arrangement's entropy is 0.079 k per atom.
100 K: E +1.7, F +1.7, S 0.000, C 0.000, lowest 100%, α -0.33
200 K: E +1.7, F +1.7, S 0.000, C 0.000, lowest 100%, α -0.33
300 K: E +1.7, F +1.7, S 0.000, C 0.001, lowest 100%, α -0.33
450 K: E +1.7, F +1.7, S 0.001, C 0.007, lowest 99%, α -0.33
600 K: E +1.9, F +1.6, S 0.005, C 0.015, lowest 97%, α -0.33
750 K: E +2.1, F +1.6, S 0.009, C 0.021, lowest 93%, α -0.32
900 K: E +2.4, F +1.4, S 0.013, C 0.024, lowest 88%, α -0.31
1050 K: E +2.7, F +1.2, S 0.017, C 0.025, lowest 82%, α -0.30
1200 K: E +3.0, F +1.0, S 0.020, C 0.024, lowest 77%, α -0.29
1500 K: E +3.6, F +0.4, S 0.025, C 0.020, lowest 69%, α -0.28
1800 K: E +4.1, F -0.3, S 0.028, C 0.016, lowest 62%, α -0.28

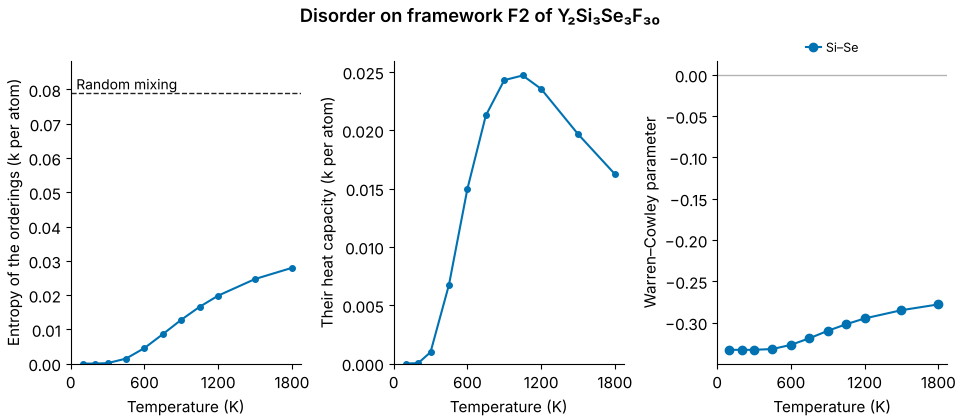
The orderings of framework F2 in equilibrium, without vibrations. Their entropy is 0.000 k per atom at 300 K and 0.013 at 900 K, against 0.079 for random mixing. A negative Warren–Cowley parameter means that unlike neighbours are commoner than by chance.

The lowest ordering of F2:
P1; a 6.200, b 7.614, c 12.149, α 76.1, β 86.4, γ 79.9
Y 0.469 0.036 0.443
Y 0.070 0.451 0.342
Si 0.589 0.503 0.477
Si 0.952 0.986 0.309
Si 0.112 0.754 0.698
Se 0.983 0.804 0.050
Se 0.535 0.444 0.129
Se 0.548 0.146 0.735
F 0.300 0.596 0.198
F 0.685 0.016 0.277
F 0.711 0.328 0.044
F 0.677 0.524 0.341
F 0.213 0.808 0.577
F 0.327 0.536 0.436
F 0.721 0.892 0.068
F 0.857 0.472 0.507
F 0.277 0.204 0.722
F 0.940 0.690 0.952
F 0.028 0.004 0.175
F 0.971 0.604 0.704
F 0.515 0.983 0.632
F 0.970 0.757 0.328
F 0.295 0.686 0.787
F 0.542 0.952 0.836
F 0.327 0.368 0.082
F 0.172 0.207 0.482
F 0.511 0.635 0.022
F 0.540 0.265 0.839
F 0.213 0.952 0.350
F 0.607 0.274 0.487
F 0.571 0.731 0.463
F 0.935 0.218 0.292
F 0.373 0.271 0.300
F 0.859 0.972 0.445
F 0.904 0.583 0.158
F 0.009 0.993 0.941
F 0.514 0.471 0.612
F 0.966 0.930 0.722
Y has 8 or 9 F at 2.16–2.43 Å; Si has 4 or 6 F at 1.55–1.71 Å; Se has 3 or 4 F at 1.67–1.98 Å (uncounted ones from 2.01).
Volume 14.42 Å³/atom. Energy +1.7 meV/atom.

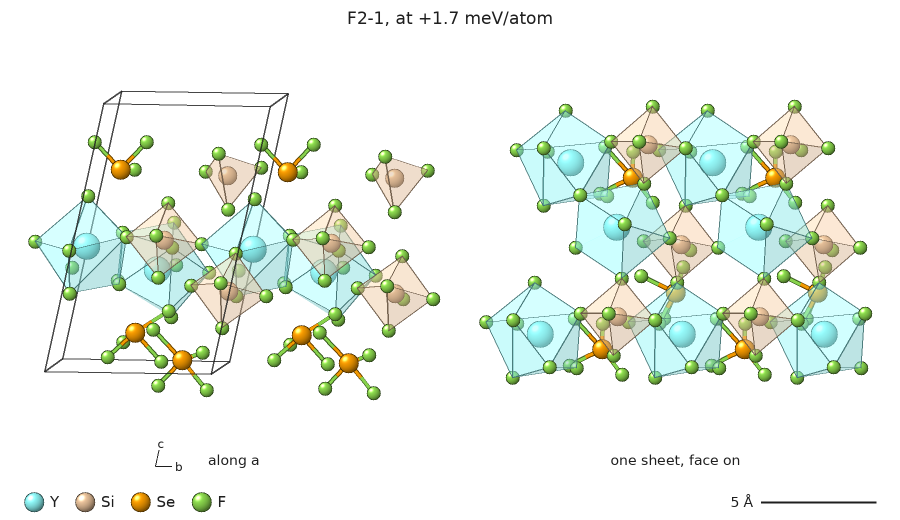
F2-1, at +1.7 meV/atom, seen along a (left) and as one sheet, face on (right), with its conventional cell outlined. Polyhedra are drawn round Y and Si.

The special quasirandom structure of F2, relaxed:
P1; a 6.398, b 7.806, c 12.433, α 97.2, β 104.8, γ 99.9
Y 0.012 0.010 0.534
Y 0.449 0.401 0.633
Si 0.867 0.485 0.526
Si 0.178 0.867 0.947
Si 0.568 0.444 0.960
Se 0.568 0.944 0.673
Se 0.358 0.752 0.346
Se 0.736 0.179 0.261
F 0.540 0.491 0.836
F 0.867 0.977 0.691
F 0.337 0.419 0.980
F 0.835 0.481 0.657
F 0.185 0.834 0.449
F 0.146 0.512 0.573
F 0.210 0.045 0.905
F 0.583 0.458 0.483
F 0.969 0.266 0.232
F 0.375 0.777 0.941
F 0.632 0.956 0.813
F 0.505 0.709 0.251
F 0.912 0.038 0.342
F 0.548 0.701 0.671
F 0.115 0.656 0.247
F 0.660 0.006 0.154
F 0.660 0.274 0.958
F 0.295 0.181 0.501
F 0.735 0.600 0.044
F 0.594 0.299 0.168
F 0.276 0.921 0.679
F 0.843 0.262 0.511
F 0.893 0.703 0.546
F 0.615 0.191 0.707
F 0.190 0.238 0.679
F 0.652 0.918 0.466
F 0.960 0.740 0.874
F 0.169 0.901 0.072
F 0.875 0.475 0.394
F 0.346 0.949 0.307
Y has 8 or 9 F at 2.12–2.43 Å; Si has 4 or 6 F at 1.54–1.72 Å; Se has 4 or 5 F at 1.67–2.01 Å.
Volume 15.32 Å³/atom. Energy +39.1 meV/atom.

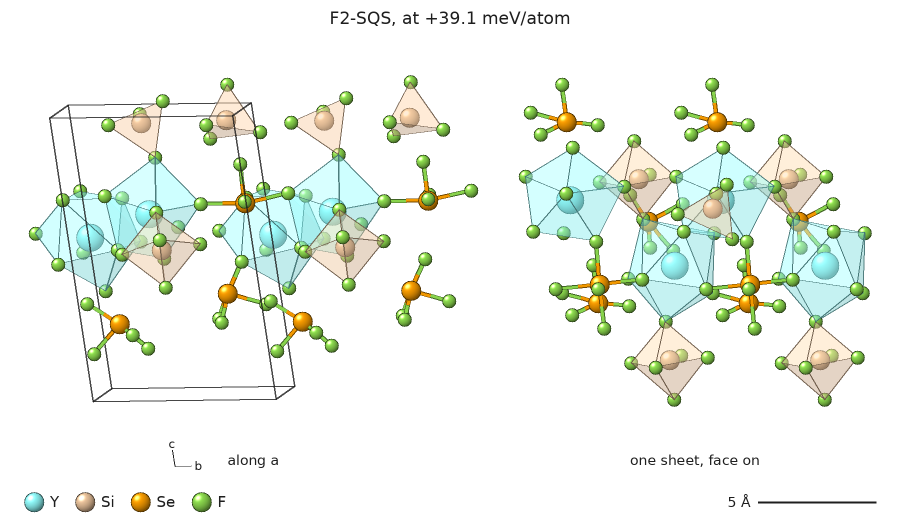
F2-SQS, at +39.1 meV/atom, seen along a (left) and as one sheet, face on (right), with its conventional cell outlined. Polyhedra are drawn round Y and Si.

## Framework F3

Framework F3 was taken from state S26. In its cell of 38 atoms, Si and Se share sites, which gives 20 arrangements. With the shared sites taken as alike it has space group P1, and 1 symmetry operations map the cell on itself. Symmetry leaves 20 distinct ones, and all were relaxed. In 1 the atoms left the framework as they relaxed.

At 300 K, kT = 0.02585 eV. For F3, the 10 largest terms g exp(−ΔE/kT), with ΔE in eV for the cell of 38 atoms above its lowest ordering, and g the number of arrangements that an ordering stands for:
1 × exp(−0.0000/0.02585) = 1
1 × exp(−0.2277/0.02585) = 0.0001494
1 × exp(−0.6517/0.02585) = 1.129e-11
1 × exp(−0.7334/0.02585) = 4.773e-13
1 × exp(−1.6041/0.02585) = 1.128e-27
1 × exp(−1.7078/0.02585) = 2.043e-29
1 × exp(−1.8321/0.02585) = 1.665e-31
1 × exp(−1.8470/0.02585) = 9.374e-32
1 × exp(−1.9427/0.02585) = 2.315e-33
1 × exp(−1.9580/0.02585) = 1.278e-33
The other 10 orderings add 0.
Z = 1, so F = −kT ln Z = 0.0000 eV for the cell, or 0.00 meV/atom. The mean ΔE is 0.0000 eV, so S = ln Z + ⟨ΔE⟩/kT = 0.000 + 0.001 = 0.001 k for the cell, against ln 20 = 2.996 k for a random arrangement.

At 900 K, kT = 0.07756 eV. For F3, the 10 largest terms g exp(−ΔE/kT), with ΔE in eV for the cell of 38 atoms above its lowest ordering, and g the number of arrangements that an ordering stands for:
1 × exp(−0.0000/0.07756) = 1
1 × exp(−0.2277/0.07756) = 0.05306
1 × exp(−0.6517/0.07756) = 0.0002243
1 × exp(−0.7334/0.07756) = 7.815e-05
1 × exp(−1.6041/0.07756) = 1.041e-09
1 × exp(−1.7078/0.07756) = 2.734e-10
1 × exp(−1.8321/0.07756) = 5.502e-11
1 × exp(−1.8470/0.07756) = 4.543e-11
1 × exp(−1.9427/0.07756) = 1.323e-11
1 × exp(−1.9580/0.07756) = 1.085e-11
The other 10 orderings add 5.935e-12.
Z = 1.053, so F = −kT ln Z = -0.0040 eV for the cell, or -0.11 meV/atom. The mean ΔE is 0.0117 eV, so S = ln Z + ⟨ΔE⟩/kT = 0.052 + 0.150 = 0.202 k for the cell, against ln 20 = 2.996 k for a random arrangement.

For F3 against temperature: the mean energy and the free energy of the arrangements (meV/atom above the lowest state, without vibrations), their entropy and heat capacity (k per atom), the lowest ordering's share, and the Warren–Cowley parameters of nearest shared sites (Si-Se), which are negative where unlike neighbours are commoner than by chance. Where the atoms' sizes differ much, that shell can miss the longer bonds, and since the parameters are normalised by the overall composition they can then pass their usual bounds. An ordering's symmetry copies count as arrangements here. A random arrangement's entropy is 0.079 k per atom.
100 K: E +2.5, F +2.5, S 0.000, C 0.000, lowest 100%, α -0.25
200 K: E +2.5, F +2.5, S 0.000, C 0.000, lowest 100%, α -0.25
300 K: E +2.5, F +2.5, S 0.000, C 0.000, lowest 100%, α -0.25
450 K: E +2.5, F +2.5, S 0.001, C 0.003, lowest 100%, α -0.25
600 K: E +2.6, F +2.5, S 0.002, C 0.006, lowest 99%, α -0.25
750 K: E +2.7, F +2.5, S 0.003, C 0.009, lowest 97%, α -0.25
900 K: E +2.8, F +2.4, S 0.005, C 0.011, lowest 95%, α -0.25
1050 K: E +3.0, F +2.3, S 0.007, C 0.013, lowest 92%, α -0.25
1200 K: E +3.1, F +2.2, S 0.009, C 0.014, lowest 90%, α -0.25
1500 K: E +3.5, F +1.9, S 0.012, C 0.016, lowest 85%, α -0.25
1800 K: E +4.0, F +1.6, S 0.015, C 0.017, lowest 80%, α -0.25

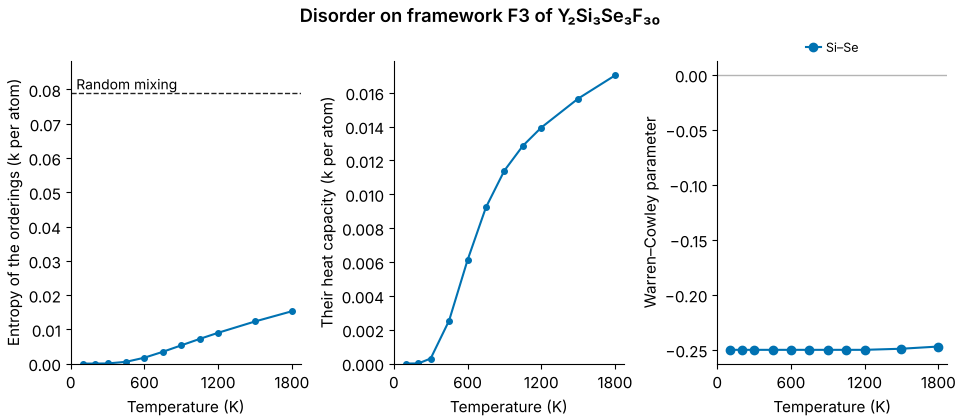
The orderings of framework F3 in equilibrium, without vibrations. Their entropy is 0.000 k per atom at 300 K and 0.005 at 900 K, against 0.079 for random mixing. A negative Warren–Cowley parameter means that unlike neighbours are commoner than by chance.

The lowest ordering of F3:
P1; a 6.202, b 7.606, c 12.206, α 77.3, β 88.8, γ 79.5
Y 0.425 0.929 0.424
Y 0.000 0.317 0.345
Si 0.527 0.388 0.471
Si 0.896 0.859 0.301
Si 0.481 0.110 0.013
Se 0.071 0.641 0.053
Se 0.643 0.718 0.748
Se 0.879 0.173 0.723
F 0.609 0.227 0.068
F 0.626 0.890 0.266
F 0.620 0.915 0.020
F 0.617 0.397 0.338
F 0.122 0.076 0.479
F 0.266 0.416 0.428
F 0.285 0.594 0.142
F 0.804 0.356 0.505
F 0.445 0.596 0.784
F 0.204 0.793 0.962
F 0.968 0.871 0.170
F 0.937 0.927 0.730
F 0.467 0.372 0.602
F 0.916 0.629 0.322
F 0.908 0.117 0.864
F 0.747 0.643 0.886
F 0.259 0.094 0.071
F 0.142 0.170 0.693
F 0.440 0.204 0.886
F 0.510 0.909 0.784
F 0.158 0.827 0.345
F 0.555 0.156 0.486
F 0.509 0.617 0.450
F 0.875 0.088 0.286
F 0.304 0.170 0.293
F 0.808 0.848 0.435
F 0.975 0.439 0.159
F 0.171 0.480 0.981
F 0.474 0.818 0.610
F 0.868 0.406 0.735
Y has 8 F at 2.17–2.34 Å; Si has 4 or 6 F at 1.55–1.73 Å; Se has 4 F at 1.66–1.95 Å.
Volume 14.53 Å³/atom. Energy +2.5 meV/atom.

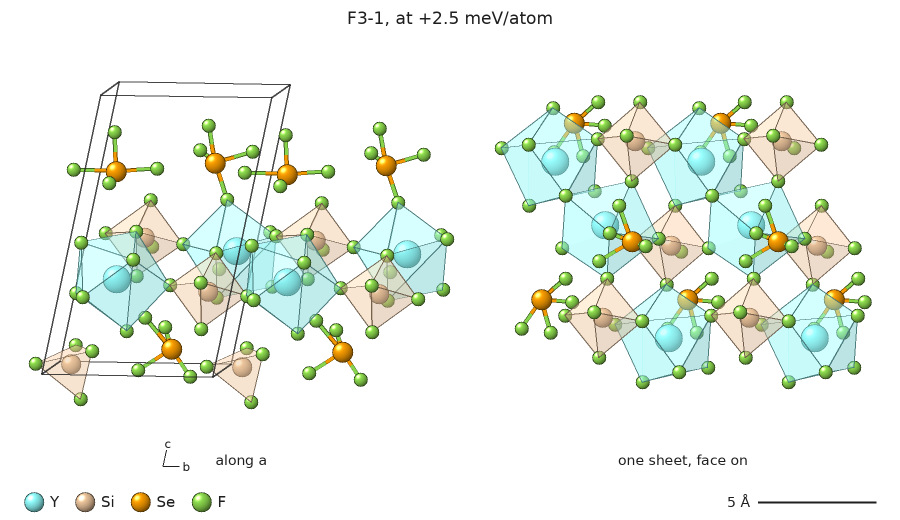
F3-1, at +2.5 meV/atom, seen along a (left) and as one sheet, face on (right), with its conventional cell outlined. Polyhedra are drawn round Y and Si.

The special quasirandom structure of F3, relaxed:
P1; a 6.204, b 7.609, c 12.210, α 77.2, β 88.7, γ 79.4
Y 0.425 0.928 0.423
Y 0.000 0.316 0.344
Si 0.527 0.387 0.471
Si 0.897 0.858 0.301
Si 0.482 0.111 0.013
Se 0.071 0.641 0.053
Se 0.642 0.720 0.748
Se 0.877 0.177 0.723
F 0.609 0.228 0.068
F 0.627 0.890 0.266
F 0.621 0.917 0.019
F 0.618 0.396 0.338
F 0.122 0.075 0.478
F 0.266 0.415 0.427
F 0.286 0.594 0.142
F 0.804 0.354 0.505
F 0.446 0.596 0.784
F 0.203 0.794 0.962
F 0.969 0.870 0.170
F 0.933 0.930 0.732
F 0.466 0.370 0.602
F 0.917 0.628 0.322
F 0.911 0.122 0.864
F 0.744 0.646 0.886
F 0.259 0.094 0.069
F 0.140 0.173 0.691
F 0.443 0.206 0.886
F 0.505 0.911 0.783
F 0.158 0.826 0.345
F 0.555 0.155 0.486
F 0.509 0.615 0.449
F 0.875 0.087 0.286
F 0.304 0.169 0.293
F 0.808 0.847 0.435
F 0.976 0.438 0.159
F 0.171 0.481 0.980
F 0.474 0.817 0.609
F 0.868 0.410 0.735
Y has 8 F at 2.17–2.34 Å; Si has 4 or 6 F at 1.55–1.73 Å; Se has 4 F at 1.66–1.95 Å.
Volume 14.54 Å³/atom. Energy +2.5 meV/atom.

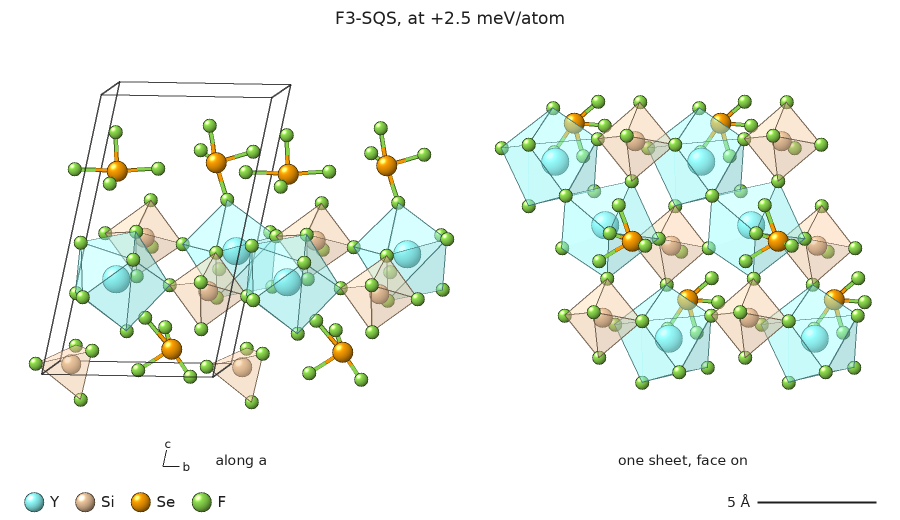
F3-SQS, at +2.5 meV/atom, seen along a (left) and as one sheet, face on (right), with its conventional cell outlined. Polyhedra are drawn round Y and Si.

## Competing phases

91 phases of these elements were relaxed in the same potential. They are known or predicted structures, some with an element swapped. The lowest mixture of them with the composition Y2Si3Se3F30, by shares of the atoms, with formation energies in eV per atom:
0.3947 of SeF4 (P212121), -1.7028
0.1316 of SiF4 (I-43m), -3.3984
0.4737 of YSiF7 (P21/c), -3.8985
The mixture's formation energy is -2.9660 and that of the lowest state of Y2Si3Se3F30 is -2.9439 eV per atom, so the crystal lies 22.1 meV/atom above the mixture at 0 K, without zero-point energy. At 0 K in this potential, Y2Si3Se3F30 is unstable against decomposition into SeF4, SiF4 and YSiF7. A competing phase that the list lacks would raise that height.

Other phases, with the space group that each started in, its formation energy in eV per atom and its height in meV per atom above that mixture's plane, which isn't unique, as the mixture has fewer phases than elements:
SeF6 (Pnma) -1.689, 0
SeF6 (C2/m) -1.688, 0
SeF6 (R-3) -1.688, +1
SeF4 (P212121) -1.702, +1
YSiF7 (P21) -3.888, +10
YF3 (Pnma) -4.463, +61
YF3 (P-3c1) -4.434, +89
YF3 (P63cm) -4.433, +91
SeF (P1) -1.025, +753
Y2SeF4 (R-3m) -3.897, +1072
F2 (C2/c) 0.000, +1653
F2 (Cmce) 0.001, +1654
F2 (C2/m) 0.002, +1655
Se (P3221) 0.000, +1902
Se (P3121) 0.000, +1902
Se (P21/c) 0.020, +1922
YSeF (P4/nmm) -3.191, +2373
YSeF (P21/m) -3.183, +2380
YSeF (Pnma) -3.176, +2388
YSeF (Pnma) -3.080, +2484
Y16Se16F15 (Pm) -3.113, +2534
YSe3 (Cmcm) -1.385, +3326
Y2Se5 (Cmcm) -1.577, +3535
YSe2 (P21/c) -1.853, +3793
YSe2 (P-4b2) -1.838, +3808
YSe2 (P4/nmm) -1.832, +3815
YSe2 (Immm) -1.818, +3828
Y8Se15 (C2) -1.946, +3864
SiSe2 (P21/c) -0.527, +4201
Y2Se3 (Pnma) -2.194, +4202
Y2Se3 (Fddd) -2.190, +4206
SiSe2 (Ibam) -0.516, +4212
Y2Se3 (P21/m) -2.179, +4217
SiSe2 (I4/mcm) -0.502, +4226
Y5Se7 (C2/m) -2.182, +4401
Y3Se4 (C2/m) -2.173, +4543
Y3Se4 (C2/m) -2.132, +4584
Y5Se6 (C2/m) -2.155, +4854
YSe (Fm-3m) -2.037, +5482
YSe (P63/mmc) -2.034, +5485
YSe (P-6m2) -1.950, +5570
Y5SiSe5 (C2/m) -1.965, +5814
Y6Se5 (C2/m) -1.833, +6197
Y6SiSe5 (C2/m) -1.920, +6306
Y5SiSe4 (I4/m) -1.887, +6480
Y4Se3 (R-3m) -1.720, +6601
Y4SiSe3 (I4/mmm) -1.839, +6740
Y10Si3Se7 (C2/m) -1.787, +7004
Y3Se2 (R-3m) -1.630, +7013
Y3SiSe2 (Immm) -1.751, +7181
Y2Se (Cmcm) -1.342, +8049
Y2SiSe (I41/amd) -1.511, +8127
Y8Se3 (C2/m) -1.044, +9028
Y3Se (R-3m) -0.958, +9369
Y7Se2 (Pnma) -0.826, +9813
Si (Fd-3m) 0.000, +10380
Si (P63/mmc) 0.014, +10394
Si (P63/mmc) 0.103, +10483
Y3Si5 (P-62c) -0.717, +10696
Y10Si17 (Imm2) -0.704, +10697
Y4Si7 (C2/m) -0.683, +10699
Y3Si5 (Fdd2) -0.710, +10703
YSi2 (I41/amd) -0.549, +10750
Y8Si11 (Imm2) -0.778, +10762
YSi2 (P6/mmm) -0.537, +10762
Y2Si3 (Cmcm) -0.697, +10785
Y3Si4 (Cmcm) -0.754, +10807
YSi (Cmcm) -0.898, +10860
YSi (Pnma) -0.895, +10863
YSi (Cmcm) -0.871, +10887
Y11Si10 (I4/mmm) -0.828, +10996
Y5Si4 (P41212) -0.828, +11083
Y5Si4 (Pnma) -0.827, +11084
Y5Si4 (P21/c) -0.826, +11085
Y4Si3 (I-43d) -0.811, +11144
Y3Si2 (P4/mbm) -0.775, +11259
Y5Si3 (P63/mcm) -0.786, +11317
Y5Si3 (I4/mcm) -0.719, +11383
Y8Se (P-62m) -0.422, +11466
Y3Si (Pnma) -0.467, +11980
Y (P63/mmc) 0.000, +13136
Y (R-3m) 0.010, +13146
Y (P63/mmc) 0.017, +13153
Y (Fm-3m) 0.040, +13176

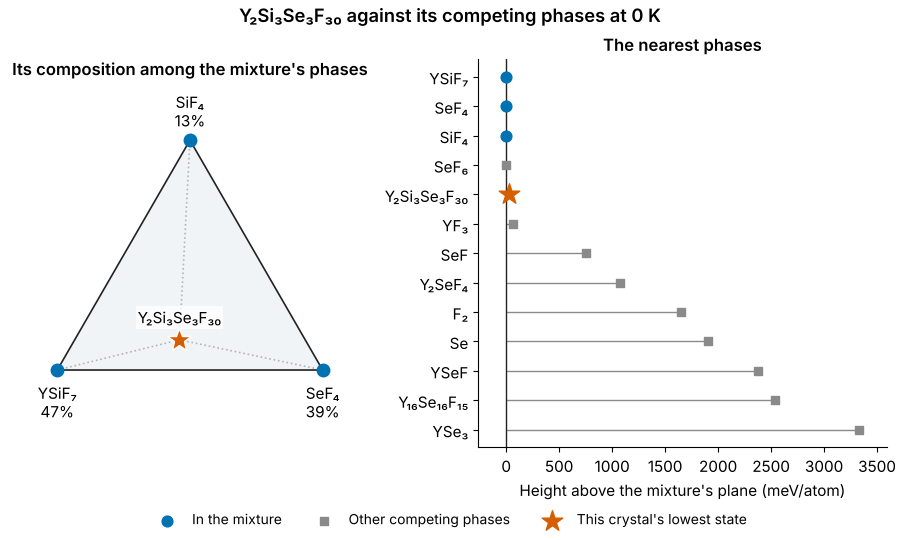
At 0 K the lowest state of Y2Si3Se3F30 lies 22.1 meV/atom above the lowest mixture of the competing phases that were tried, which by shares of the atoms is 47% YSiF7, 39% SeF4 and 13% SiF4. On the right, the lowest form of each nearby phase is set against a plane through the mixture's energies. With fewer phases than elements that plane isn't unique, so the other phases' heights depend on its choice.

## The polymorphs against temperature

A polymorph is one ordered structure, or one framework with all its orderings, and states of nearly the same structure count as one. Its free energy is its static energy, with the free energy of its own orderings if it has any, plus harmonic vibrations, which for a framework are interpolated between those of up to three orderings. The symmetry copies of a framework's lowest ordering don't count as entropy in it, though some may remain where its symmetry wasn't found. Polymorphs don't mix: at each temperature the crystal takes the one of lowest free energy. The harmonic estimate flatters floppy frameworks, above all when hot, and knows nothing of melting. Orderings are worked out for only a few frameworks at most, so any other polymorph has no entropy of mixing, and its free energy is an upper bound.

The polymorphs in order of free energy at 300 K, with the space group (at a tolerance of its own, so it can differ from the other tables') and the volume in Å³/atom of the lowest state, and the energy in meV per atom above the products: static, and then the free energy at 100, 300, 600 and 900 K:
F1, P1, 14.51: +22.1; +22.7, +34.8, +115.7, +194.7 (orderings of one framework)
F3, P1, 14.53: +24.6; +24.7, +36.0, +115.1, +192.6 (orderings of one framework)
S95, P1, 15.65: +26.1; +25.9, +36.7, +115.1, +191.9
F2, P1, 14.42: +23.8; +24.7, +37.1, +118.2, +197.1 (orderings of one framework)
S124, P1, 15.78: +26.9; +26.5, +37.2, +115.4, +191.9
S143, P1, 15.34: +27.1; +26.8, +37.3, +115.2, +191.5
S166, P1, 15.45: +27.7; +27.2, +37.3, +114.8, +190.6
S110, P1, 15.72: +26.6; +26.4, +37.4, +116.0, +193.0
S99, P1, 15.55: +26.2; +26.2, +37.4, +116.4, +193.8
S101, P1, 15.23: +26.2; +26.3, +37.4, +116.4, +193.8
S158, P1, 15.93: +27.5; +27.1, +37.6, +115.5, +191.8
S149, P1, 15.73: +27.3; +27.0, +37.6, +115.8, +192.3
S132, P1, 15.42: +27.0; +26.8, +37.7, +116.2, +193.0
S121, P1, 14.88: +26.8; +26.8, +37.9, +116.7, +193.9
S73, P1, 14.13: +25.9; +26.8, +39.4, +120.8, +200.6
S838, P1, 15.25: +41.1; +36.9, +40.9, +108.1, +173.6 (soft modes, so its free energy is rough)
S827, P1, 15.54: +41.0; +36.8, +40.9, +108.2, +173.8 (soft modes, so its free energy is rough)
S936, P1, 15.27: +43.3; +39.3, +43.4, +110.8, +176.6 (soft modes, so its free energy is rough)
S995, P1, 15.29: +44.4; +40.0, +43.5, +109.9, +174.7 (soft modes, so its free energy is rough)
S974, P1, 15.58: +43.7; +39.6, +43.5, +110.4, +175.6 (its lowest state is S964; soft modes, so its free energy is rough)
S989, P1, 15.95: +44.3; +40.0, +43.6, +110.1, +175.1 (soft modes, so its free energy is rough)
S1001, P1, 16.05: +44.5; +40.1, +43.6, +110.1, +174.9 (soft modes, so its free energy is rough)
S962, P1, 15.28: +43.7; +39.7, +43.8, +111.2, +177.0 (soft modes, so its free energy is rough)
S597, P1, 18.37: +35.2; +34.5, +43.9, +120.2, +195.0
S1015, P1, 15.77: +44.7; +40.4, +44.1, +110.8, +175.9 (soft modes, so its free energy is rough)
S1063, P1, 15.70: +45.8; +41.1, +44.1, +109.8, +173.8 (soft modes, so its free energy is rough)
S1030, P1, 15.38: +45.0; +40.6, +44.1, +110.6, +175.4 (soft modes, so its free energy is rough)
S987, P1, 15.45: +44.3; +40.2, +44.3, +111.5, +177.2 (soft modes, so its free energy is rough)
S1025, P1, 15.60: +44.8; +40.6, +44.4, +111.2, +176.5 (soft modes, so its free energy is rough)
S1065, P1, 15.65: +45.8; +41.7, +45.6, +112.7, +178.1 (soft modes, so its free energy is rough)
S1180, P1, 15.63: +48.1; +43.3, +46.2, +111.5, +175.3 (soft modes, so its free energy is rough)
S1271, P1, 16.16: +49.8; +45.1, +47.6, +112.7, +176.1 (soft modes, so its free energy is rough)
S1427, P1, 15.80: +52.7; +47.6, +49.6, +113.6, +176.0 (soft modes, so its free energy is rough)
S1395, P1, 15.49: +52.2; +47.5, +50.5, +116.1, +180.1 (soft modes, so its free energy is rough)
S843, P1, 14.20: +41.2; +41.8, +54.0, +134.9, +214.1 (vibrations borrowed from the most alike state)

Would Y2Si3Se3F30 split into other compounds? At each temperature in K, its lowest polymorph, that polymorph's free energy in meV per atom above the products', so that it splits where this is positive, and the reaction:
0 (static): S1, +22.1; Y2Si3Se3F30 → 3 SeF4 + SiF4 + 2 YSiF7
100: F1, +22.7; Y2Si3Se3F30 → 3 SeF4 + 2 YSiF7 + SiF4
200: F1, +24.3; Y2Si3Se3F30 → 3 SeF4 + 2 YSiF7 + SiF4 (gas)
300: F1, +34.8; Y2Si3Se3F30 → 3 SeF4 + 2 YF3 + 3 SiF4 (gas)
450: S838, +73.8; Y2Si3Se3F30 → 2 YF3 + 3 SeF4 (gas) + 3 SiF4 (gas)
600: S838, +108.1; Y2Si3Se3F30 → 2 YF3 + 3 SeF4 (gas) + 3 SiF4 (gas)
750: S838, +141.2; Y2Si3Se3F30 → 2 YF3 + 3 SeF4 (gas) + 3 SiF4 (gas)
900: S838, +173.6; Y2Si3Se3F30 → 2 YF3 + 3 SeF4 (gas) + 3 SiF4 (gas)

In this potential, at 100 K Y2Si3Se3F30 is unstable, and would split into SeF4, SiF4 and YSiF7; at 200 K it is unstable, and would split into SeF4, YSiF7 and SiF4 gas; at 300 K it is unstable, and would split into SeF4, YF3 and SiF4 gas; at 450, 600, 750 and 900 K it is unstable, and would split into YF3, SeF4 gas and SiF4 gas. The products are the lowest mixture of the competing phases at each temperature, as ordered harmonic solids or ideal gases at 1 bar. There are no liquids, so a temperature at which a gas appears is rough. They form no solid solutions, which flatters a hot crystal. Nothing here says how fast it would split. Among the products at 0 K, YSiF7 came from a known structure with an element swapped. SeF4 had over 1% of imaginary modes in a small supercell, which were counted as real, so the products' free energy is rough.

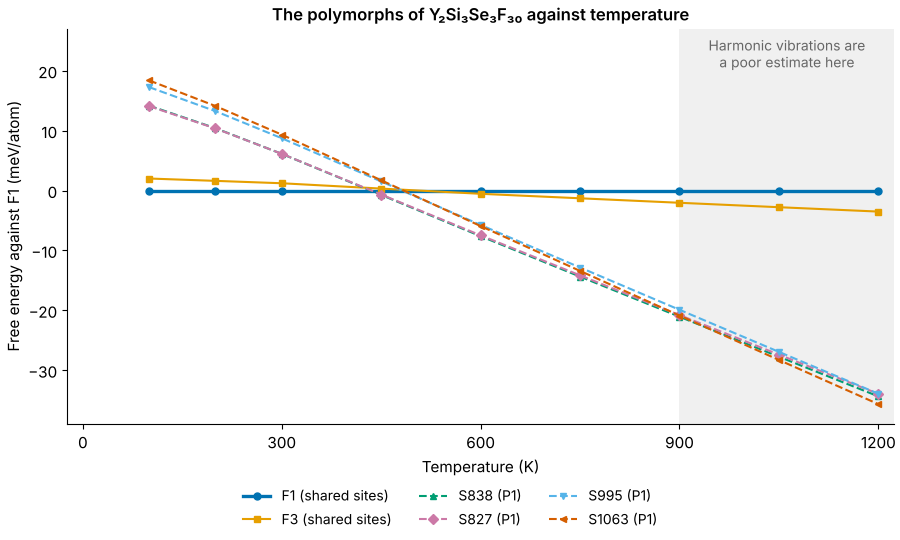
The free energies of the 6 polymorphs that come nearest to the lowest at some temperature up to 900 K, each with harmonic vibrations and any orderings of its own. The lowest is F1 from 100 to 300 K and S838 from 450 to 900 K. The next is F3 at 300 K, 1.2 meV/atom higher, and S1063 at 900 K, 0.2 meV/atom higher. Dashed lines are rough: S838, S827, S995 and S1063 owe much to soft modes, where the harmonic estimate is poor.

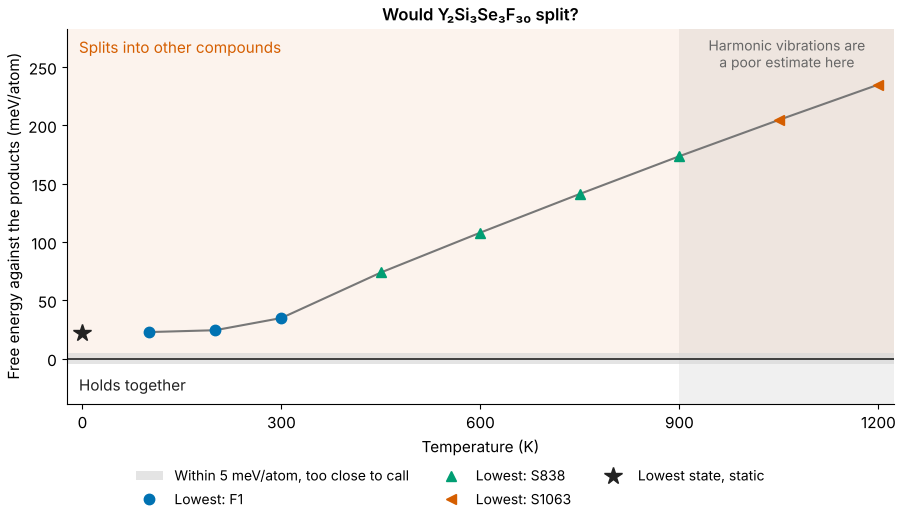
The free energy of the lowest polymorph against the lowest products at each temperature, in the learned potential with harmonic vibrations on both sides. It lies at +34.8 meV/atom at 300 K and +173.6 at 900 K. S838 owes much to soft modes, where the harmonic estimate is poor. The products are SeF4, YF3 and SiF4 gas at 300 K, and YF3, SeF4 gas and SiF4 gas at 900 K. They form no solid solutions, and nothing is allowed to melt.
